# Isotope shifts of the vibrations: LiScAlPbBr9, polymorph F1

The nominal charges in LiScAlPbBr9 are Li +1, Sc +3, Al +3, Pb +2 and Br -1.

The state of this polymorph that was run is F1-1.

The modes are from r²SCAN+rVV10, in our DFT code.

Changing an isotope changes the masses and leaves the force constants alone, so the shifts show which atoms each line belongs to. The dynamical matrix was built again from the force constants that were calculated for the vibrations at Γ, with each of the elements below in turn given another mass, and modes were paired by the overlap of their eigenvectors. A star marks a pair whose squared overlap is under 0.7, where the new mass mixes neighbouring modes and the shift means little. The masses are physical constants.

| Element | Usual mass (amu) | Substituted mass (amu) |
| --- | --- | --- |
| Li | 6.940 | 6.015 |
| Br | 79.904 | 80.916 |

| cm⁻¹ | Symmetry | Li's share (%), and shift with ⁶Li (cm⁻¹) | Br's share (%), and shift with ⁸¹Br (cm⁻¹) |
| --- | --- | --- | --- |
| 21.2 | A | 1, 0.02 | 78, -0.10 |
| 22.6 | A | 1, 0.01 | 72, -0.10 |
| 25.7 | A | 1, 0.01 | 68, -0.11 |
| 27.9 | A | 1, 0.02 | 90, -0.16 |
| 29.6 | A | 2, 0.03 | 89, -0.16 |
| 33.6 | A | 1, 0.02 | 90, -0.19 |
| 36.0 | A | 0, 0.01 | 74, -0.17 |
| 38.7 | A | 0, 0.01 | 79, -0.19 |
| 43.3 | A | 1, 0.03 | 65, -0.18 |
| 45.6 | A | 1, 0.02 | 65, -0.19 |
| 48.0 | A | 0, 0.01 | 82, -0.25 |
| 49.0 | A | 0, 0.00 | 69, -0.21 |
| 50.0 | A | 1, 0.02 | 88, -0.27 |
| 52.7 | A | 0, 0.00 | 71, -0.23 |
| 57.7 | A | 1, 0.03 | 56, -0.20 |
| 60.4 | A | 1, 0.02 | 80, -0.30 |
| 63.7 | A | 0, 0.02 | 71, -0.28 |
| 66.3 | A | 1, 0.03 | 76, -0.32 |
| 67.1 | A | 1, 0.03 | 69, -0.29 |
| 68.7 | A | 0, 0.00 | 81, -0.35 |
| 70.3 | A | 3, 0.13 | 81, -0.36 |
| 72.9 | A | 0, 0.01 | 93, -0.43 |
| 74.1 | A | 1, 0.03 | 87, -0.40 |
| 75.0 | A | 0, 0.02 | 89, -0.42 |
| 77.2 | A | 1, 0.03 | 91, -0.44 |
| 78.6 | A | 1, 0.05 | 91, -0.45 |
| 79.3 | A | 1, 0.05 | 87, -0.43 |
| 85.6 | A | 2, 0.11 | 91, -0.49 |
| 89.4 | A | 1, 0.04 | 88, -0.49 |
| 96.7 | A | 0, 0.00 | 84, -0.51 |
| 97.9 | A | 2, 0.13 | 89, -0.55 |
| 99.4 | A | 0, 0.01 | 84, -0.53 |
| 100.5 | A | 1, 0.06 | 93, -0.58 |
| 102.0 | A | 1, 0.06 | 86, -0.55 |
| 103.9 | A | 0, 0.02 | 92, -0.60 |
| 105.0 | A | 1, 0.08 | 90, -0.59 |
| 105.6 | A | 2, 0.12 | 88, -0.59 |
| 108.4 | A | 0, 0.01 | 95, -0.65 |
| 109.6 | A | 0, 0.01 | 90, -0.62 |
| 111.4 | A | 2, 0.15 | 87, -0.61 |
| 113.4 | A | 0, 0.00 | 90, -0.64 |
| 114.8 | A | 0, 0.02 | 94, -0.67 |
| 117.5 | A | 1, 0.07 | 92, -0.68 |
| 119.4 | A | 1, 0.06 | 95, -0.71 |
| 121.3 | A | 4, 0.27 | 91, -0.69 |
| 122.3 | A | 0, 0.01 | 95, -0.73 |
| 126.9 | A | 2, 0.12 | 95, -0.75 |
| 129.2 | A | 4, 0.32 | 93, -0.76 |
| 131.4 | A | 0, 0.01 | 95, -0.78 |
| 134.4 | A | 5, 0.35 | 92, -0.77 |
| 136.5 | A | 3, 0.26 | 92, -0.79 |
| 137.0 | A | 0, 0.01 | 97, -0.83 |
| 141.3 | A | 0, 0.04 | 86, -0.76 |
| 162.3 | A | 41, 2.37* | 51, -0.55 |
| 165.4 | A | 3, 0.90* | 95, -0.98 |
| 170.4 | A | 24, 4.99 | 72, -0.75 |
| 189.5 | A | 80, 10.99 | 15, -0.18 |
| 198.5 | A | 75, 10.71 | 15, -0.19 |
| 207.8 | A | 0, 0.02 | 100, -1.30 |
| 208.1 | A | 0, 0.09 | 99, -1.30 |
| 227.4 | A | 77, 16.59* | 11, -0.15 |
| 231.3 | A | 11, -0.52 | 21, -0.31 |
| 238.6 | A | 17, 1.12* | 20, -0.30 |
| 241.2 | A | 4, 0.48 | 24, -0.37 |
| 243.9 | A | 24, 4.21 | 17, -0.27 |
| 263.1 | A | 80, 15.73 | 7, -0.11 |
| 275.5 | A | 1, 0.08 | 19, -0.32 |
| 281.0 | A | 18, 4.80 | 15, -0.26 |
| 304.6 | A | 79, 18.60 | 6, -0.11 |
| 376.8 | A | 2, 0.50 | 18, -0.43 |
| 385.5 | A | 4, 1.13 | 17, -0.40 |
| 398.5 | A | 0, 0.07 | 18, -0.46 |
| 408.1 | A | 1, 0.26 | 17, -0.44 |
| 413.0 | A | 4, 1.18 | 16, -0.41 |
| 421.2 | A | 2, 0.89 | 15, -0.41 |

For a small change of mass, or a mode that the element dominates, and unless the mode mixes with a near one of its own symmetry, a shift is close to ω[√(1 − s(1 − m/m′)) − 1], where m and m′ are the two masses and s is the element's share of the kinetic energy. That is exact for a diatomic molecule, and for any mode to first order in the change of mass. For the mode at 305 cm⁻¹ (A) with ⁶Li that is 304.6 × [√(1 − 0.794 × -0.1538) − 1] = 18.06 cm⁻¹, against 18.60 from the whole matrix. The shifts are harmonic, and leave out the change of volume and the disorder of a mixture of isotopes.

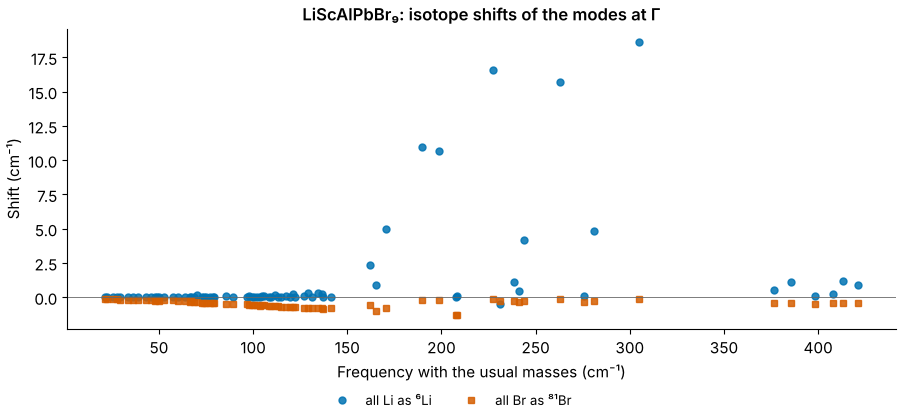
How far each real mode at Γ of polymorph F1 of LiScAlPbBr9 moves when all atoms of one element are given another isotope's mass.
